# Adsorption of small molecules: YbTi6CoSbAuF36, polymorph F3

The nominal charges in YbTi6CoSbAuF36 are Yb +3, Ti +4, Co +3, Sb +3, Au +3 and F -1.

## Set-up

The slabs are cut from F3-1, the ordering of polymorph F3 that stands for the most weight at 300 K, 96%. Its indices are those of the surface energies.

The adsorption energy is E = E_both − E_slab − E_molecule, which is negative where the molecule binds. It bears on how the crystal takes to air, and on its use as a sensor or a catalyst.

The face is (0 1 −1), on its best cut. It is the upper side of the (0 1 −1) slab, whose other side differs and isn't searched. It is in a slab of 92 atoms whose surface cell is 10.39 by 12.81 Å at 100.4°, with one molecule in it. The sites are searched in PET-MAD, an open machine-learned potential trained on r²SCAN, with the D3 dispersion correction added. D3 alone treats Co as Cu. In each try the molecule is turned at random, lowered at a random place until it touches, and relaxed together with 18 of the slab's atoms. Those over 4 Å under the top are held. So are the magnetic atoms and their nearest neighbours, out to 1.15 times each one's shortest distance, where PET-OMat had relaxed them, since PET-MAD has no spin. Any binding to them is therefore unsure, in either direction. Water is also started split, as OH and H. A molecule counts as split if its own bonds have changed. After each try the molecule is taken away and the face relaxed again. If that lies over 0.05 eV under the clean face, the molecule has also set off a change of the face, and E_slab is the changed face's energy. A try doesn't count if it gains over 6 eV, if it only swaps an H with the slab, or if the molecule or a piece of it ends over 4.5 Å from the slab.

## The search

PET-MAD returned −570.0911 eV for the clean slab, and the following for the molecules alone.

| Molecule | Energy (eV) | Bonds (Å) |
| --- | --- | --- |
| H₂O | −15.3019 | O–H 0.96, O–H 0.96 |
| CO₂ | −24.7570 | C–O 1.16, C–O 1.16 |
| CO | −16.0395 | O–C 1.13 |
| NH₃ | −20.7768 | N–H 1.01, N–H 1.01, N–H 1.01 |

### H₂O

The contacts are the shortest distance from each of the molecule's elements to the slab, and name the molecule's atom first. The height is its mean above the face's outermost atom.

| Started | Ended | Energy (eV) | E_slab (eV) | Adsorption energy (eV) | Its bonds (Å) | Closest contacts (Å) | Height (Å) | Face's largest move (Å) | Counts |
| --- | --- | --- | --- | --- | --- | --- | --- | --- | --- |
| split | whole | −586.6067 | −570.0911 | −1.214 | O–H 0.97, O–H 0.99 | H–F 1.61, O–Au 2.20 | −1.41 | 0.16 | yes |
| whole | whole | −586.6065 | −570.0911 | −1.213 | O–H 0.97, O–H 0.99 | H–F 1.61, O–Au 2.20 | −1.41 | 0.16 | yes |
| split | whole | −586.6063 | −570.0911 | −1.213 | O–H 0.97, O–H 0.99 | H–F 1.61, O–Au 2.20 | −1.41 | 0.15 | yes |
| whole | whole | −586.6062 | −570.0911 | −1.213 | O–H 0.97, O–H 0.99 | H–F 1.61, O–Au 2.20 | −1.42 | 0.14 | yes |
| whole | whole | −586.6059 | −570.0911 | −1.213 | O–H 0.97, O–H 0.99 | H–F 1.61, O–Au 2.20 | −1.44 | 0.15 | yes |
| split | whole | −586.6058 | −570.0911 | −1.213 | O–H 0.97, O–H 0.99 | H–F 1.60, O–Au 2.20 | −1.38 | 0.15 | yes |
| whole | whole | −586.6057 | −570.0911 | −1.213 | O–H 0.97, O–H 0.99 | H–F 1.62, O–Au 2.20 | −1.44 | 0.15 | yes |
| split | whole | −586.6037 | −570.0911 | −1.211 | O–H 0.97, O–H 0.99 | H–F 1.60, O–Au 2.20 | −1.37 | 0.15 | yes |
| whole | whole | −586.5403 | −570.0911 | −1.147 | O–H 0.97, O–H 0.99 | H–F 1.61, O–Au 2.18 | −1.16 | 0.17 | yes |
| whole | whole | −586.1419 | −570.0911 | −0.749 | O–H 0.96, O–H 0.98 | H–F 1.79, O–Au 2.34 | −0.80 | 0.12 | yes, though still falling |
| whole | whole | −586.1353 | −570.0911 | −0.742 | O–H 0.97, O–H 0.97 | O–Au 2.34, H–F 2.42 | −0.42 | 0.11 | yes, though still falling |
| whole | whole | −585.8266 | −570.0911 | −0.433 | O–H 0.96, O–H 0.96 | H–F 2.38, O–F 3.26 | 2.45 | 0.05 | yes |
| split | whole | −585.8092 | −570.0911 | −0.416 | O–H 0.96, O–H 0.96 | H–F 2.12, O–F 2.77 | −1.26 | 0.11 | yes |
| whole | whole | −585.8006 | −570.0911 | −0.407 | O–H 0.96, O–H 0.96 | H–F 2.05, O–F 2.98 | 0.34 | 0.04 | yes |
| whole | whole | −585.7792 | −570.0911 | −0.386 | O–H 0.96, O–H 0.96 | H–F 2.91, O–F 3.52 | 1.13 | 0.05 | yes |
| split | whole | −585.7728 | −570.0911 | −0.380 | O–H 0.96, O–H 0.96 | H–F 2.60, O–F 3.30 | 0.87 | 0.05 | yes |
| whole | whole | −585.7650 | −570.0911 | −0.372 | O–H 0.96, O–H 0.96 | H–F 2.24, O–F 3.19 | 1.25 | 0.07 | yes |
| whole | whole | −585.7621 | −570.0911 | −0.369 | O–H 0.96, O–H 0.96 | H–F 2.50, O–F 3.19 | 0.07 | 0.06 | yes |
| whole | whole | −585.7550 | −570.0911 | −0.362 | O–H 0.96, O–H 0.96 | H–F 3.01, O–F 3.60 | 1.23 | 0.07 | yes |
| whole | whole | −585.7496 | −570.0911 | −0.357 | O–H 0.96, O–H 0.96 | H–F 2.87, O–F 3.15 | 0.12 | 0.05 | yes |
| split | whole | −585.7394 | −570.0911 | −0.346 | O–H 0.96, O–H 0.96 | H–F 2.56, O–F 3.31 | 0.29 | 0.09 | yes |
| split | split | −585.6635 | −570.0911 | −0.270 | O–H 0.97 | H–F 0.94, O–Ti 1.74 | −1.76 | 3.00 | yes |
| split | split | −585.5483 | −570.0911 | −0.155 | O–H 0.97 | H–F 1.06, O–Au 1.95 | −1.52 | 0.43 | yes |
| split | split | −585.5312 | −570.0911 | −0.138 | O–H 0.97 | H–F 1.14, O–Au 1.93 | −1.74 | 0.37 | yes |
| split | split | −585.0419 | −570.0911 | 0.351 | O–H 0.97 | H–F 1.00, O–Au 1.94 | −1.20 | 0.31 | yes |
| split | whole | −584.2780 | −570.0911 | 1.115 | O–H 1.01, O–H 1.09 | H–F 1.80, O–F 2.52 | −1.69 | 0.41 | yes, though still falling |
| split | split | −583.6971 | −570.0911 | 1.696 | O–H 0.97 | H–F 0.98, O–Au 1.95 | −2.22 | 0.20 | yes |
| split | split | −582.7398 | −570.0911 | 2.653 | O–H 0.97 | H–F 1.07, O–F 2.79 | −0.41 | 0.40 | yes |

### CO₂

| Started | Ended | Energy (eV) | E_slab (eV) | Adsorption energy (eV) | Its bonds (Å) | Closest contacts (Å) | Height (Å) | Face's largest move (Å) | Counts |
| --- | --- | --- | --- | --- | --- | --- | --- | --- | --- |
| whole | whole | −595.3729 | −570.0911 | −0.525 | C–O 1.15, C–O 1.17 | O–Au 2.40, C–F 2.82 | −0.87 | 0.07 | yes |
| whole | whole | −595.3716 | −570.0911 | −0.523 | C–O 1.15, C–O 1.17 | O–Au 2.42, C–F 2.90 | −0.84 | 0.05 | yes |
| whole | whole | −595.3684 | −570.0911 | −0.520 | C–O 1.15, C–O 1.17 | O–Au 2.37, C–F 2.67 | −0.40 | 0.07 | yes |
| whole | whole | −595.3439 | −570.0911 | −0.496 | C–O 1.16, C–O 1.16 | C–F 2.69, O–Au 2.75 | −0.56 | 0.06 | yes |
| whole | whole | −595.3331 | −570.0911 | −0.485 | C–O 1.15, C–O 1.17 | O–Au 2.55, C–F 2.91 | −0.40 | 0.06 | yes |
| whole | whole | −595.3102 | −570.0911 | −0.462 | C–O 1.16, C–O 1.16 | O–F 2.97, C–F 3.02 | −0.68 | 0.05 | yes |
| whole | whole | −595.2839 | −570.0911 | −0.436 | C–O 1.15, C–O 1.17 | O–Au 2.49, C–F 3.16 | −0.01 | 0.04 | yes |
| whole | whole | −595.2356 | −570.0911 | −0.387 | C–O 1.16, C–O 1.16 | O–F 3.02, C–F 3.05 | 1.19 | 0.08 | yes |
| whole | whole | −595.2330 | −570.0911 | −0.385 | C–O 1.16, C–O 1.16 | O–F 3.05, C–F 3.21 | 0.94 | 0.06 | yes |
| whole | whole | −595.2107 | −570.0911 | −0.363 | C–O 1.16, C–O 1.16 | C–F 3.45, O–F 3.63 | 3.27 | 0.05 | yes |
| whole | whole | −595.2103 | −570.0911 | −0.362 | C–O 1.16, C–O 1.16 | C–F 2.92, O–F 3.08 | 1.86 | 0.04 | yes |
| whole | whole | −595.2039 | −570.0911 | −0.356 | C–O 1.16, C–O 1.16 | O–F 3.02, C–F 3.65 | 1.41 | 0.05 | yes |
| whole | whole | −595.1965 | −570.0911 | −0.348 | C–O 1.16, C–O 1.16 | O–F 3.13, C–F 3.17 | 0.86 | 0.08 | yes |
| whole | whole | −595.1180 | −570.0911 | −0.270 | C–O 1.16, C–O 1.16 | O–F 2.94, C–F 3.94 | 1.51 | 0.05 | yes |

### CO

| Started | Ended | Energy (eV) | E_slab (eV) | Adsorption energy (eV) | Its bonds (Å) | Closest contacts (Å) | Height (Å) | Face's largest move (Å) | Counts |
| --- | --- | --- | --- | --- | --- | --- | --- | --- | --- |
| whole | whole | −587.7219 | −570.0911 | −1.591 | O–C 1.12 | C–Au 1.90, O–Au 3.02 | −0.80 | 0.09 | yes |
| whole | whole | −587.7214 | −570.0911 | −1.591 | O–C 1.12 | C–Au 1.90, O–Au 3.02 | −0.81 | 0.09 | yes |
| whole | whole | −587.7214 | −570.0911 | −1.591 | O–C 1.12 | C–Au 1.90, O–Au 3.02 | −0.82 | 0.11 | yes |
| whole | whole | −587.7210 | −570.0911 | −1.590 | O–C 1.12 | C–Au 1.90, O–Au 3.02 | −0.77 | 0.09 | yes |
| whole | whole | −587.7201 | −570.0911 | −1.590 | O–C 1.12 | C–Au 1.90, O–Au 3.02 | −0.78 | 0.08 | yes |
| whole | whole | −586.4285 | −570.0911 | −0.298 | O–C 1.13 | O–F 3.27, C–F 3.30 | 1.29 | 0.05 | yes |
| whole | whole | −586.4183 | −570.0911 | −0.288 | O–C 1.13 | O–F 3.00, C–F 3.15 | −0.68 | 0.03 | yes |
| whole | whole | −586.4179 | −570.0911 | −0.287 | O–C 1.13 | C–F 3.06, O–F 3.14 | 1.89 | 0.08 | yes |
| whole | whole | −586.4045 | −570.0911 | −0.274 | O–C 1.13 | O–F 3.29, C–F 3.48 | 1.18 | 0.05 | yes |
| whole | whole | −586.4028 | −570.0911 | −0.272 | O–C 1.12 | C–F 2.89, O–F 2.98 | 0.28 | 0.03 | yes |
| whole | whole | −586.4014 | −570.0911 | −0.271 | O–C 1.12 | C–F 3.08, O–F 3.23 | 2.80 | 0.06 | yes |
| whole | whole | −586.3953 | −570.0911 | −0.265 | O–C 1.12 | C–F 3.08, O–F 3.09 | −0.31 | 0.03 | yes |
| whole | whole | −586.3603 | −570.0911 | −0.230 | O–C 1.13 | C–F 3.25, O–F 3.43 | 0.96 | 0.05 | yes |
| whole | whole | −586.3544 | −570.0911 | −0.224 | O–C 1.13 | O–F 3.13, C–F 3.15 | 0.87 | 0.03 | yes |

### NH₃

| Started | Ended | Energy (eV) | E_slab (eV) | Adsorption energy (eV) | Its bonds (Å) | Closest contacts (Å) | Height (Å) | Face's largest move (Å) | Counts |
| --- | --- | --- | --- | --- | --- | --- | --- | --- | --- |
| whole | whole | −592.9101 | −570.0911 | −2.042 | N–H 1.01, N–H 1.02, N–H 1.03 | H–F 1.70, N–Au 2.11 | −1.11 | 0.12 | yes |
| whole | whole | −592.9101 | −570.0911 | −2.042 | N–H 1.01, N–H 1.02, N–H 1.03 | H–F 1.71, N–Au 2.11 | −1.11 | 0.12 | yes |
| whole | whole | −592.9098 | −570.0911 | −2.042 | N–H 1.01, N–H 1.02, N–H 1.03 | H–F 1.71, N–Au 2.11 | −1.10 | 0.12 | yes |
| whole | whole | −592.9096 | −570.0911 | −2.042 | N–H 1.01, N–H 1.02, N–H 1.03 | H–F 1.69, N–Au 2.11 | −1.09 | 0.12 | yes |
| whole | whole | −592.8981 | −570.0911 | −2.030 | N–H 1.01, N–H 1.01, N–H 1.03 | H–F 1.70, N–Au 2.10 | −1.05 | 0.12 | yes |
| whole | whole | −592.8141 | −570.0911 | −1.946 | N–H 1.01, N–H 1.01, N–H 1.02 | N–Au 2.11, H–F 2.19 | −1.07 | 0.10 | yes |
| whole | whole | −591.5840 | −570.0911 | −0.716 | N–H 1.01, N–H 1.01, N–H 1.01 | H–F 2.09, N–F 2.81 | −1.16 | 0.11 | yes |
| whole | whole | −591.4718 | −570.0911 | −0.604 | N–H 1.01, N–H 1.01, N–H 1.01 | H–F 2.71, N–F 3.37 | 1.04 | 0.08 | yes |
| whole | whole | −591.4531 | −570.0911 | −0.585 | N–H 1.01, N–H 1.01, N–H 1.01 | H–F 2.69, N–F 3.18 | 0.13 | 0.08 | yes |
| whole | whole | −591.4245 | −570.0911 | −0.557 | N–H 1.01, N–H 1.01, N–H 1.01 | H–F 2.47, N–F 3.24 | 1.01 | 0.07 | yes |
| whole | whole | −591.4159 | −570.0911 | −0.548 | N–H 1.01, N–H 1.01, N–H 1.01 | H–F 2.24, N–F 3.22 | 0.95 | 0.04 | yes |
| whole | whole | −591.3643 | −570.0911 | −0.496 | N–H 1.01, N–H 1.01, N–H 1.01 | H–F 2.15, N–F 3.02 | 0.32 | 0.05 | yes, though still falling |
| whole | whole | −591.3534 | −570.0911 | −0.485 | N–H 1.01, N–H 1.01, N–H 1.01 | H–F 2.65, N–F 3.26 | 1.94 | 0.05 | yes |
| whole | whole | −591.3228 | −570.0911 | −0.455 | N–H 1.01, N–H 1.01, N–H 1.01 | H–F 2.14, N–F 2.91 | 0.56 | 0.09 | yes |

For the most strongly bound try, NH₃, E = −592.9101 − (−570.0911) − (−20.7768) = −2.042 eV. The whole search took 14 minutes on a machine with 60 CPU cores.

## Result

| Molecule | PET-MAD (eV) | Closest contacts (Å) |
| --- | --- | --- |
| NH₃ | −2.04 | H–F 1.70, N–Au 2.11 |
| CO | −1.59 | C–Au 1.90, O–Au 3.02 |
| H₂O | −1.21 | H–F 1.61, O–Au 2.20 |
| CO₂ | −0.52 | O–Au 2.40, C–F 2.82 |
| H₂O, split | −0.27 | H–F 0.94, O–Ti 1.74 |

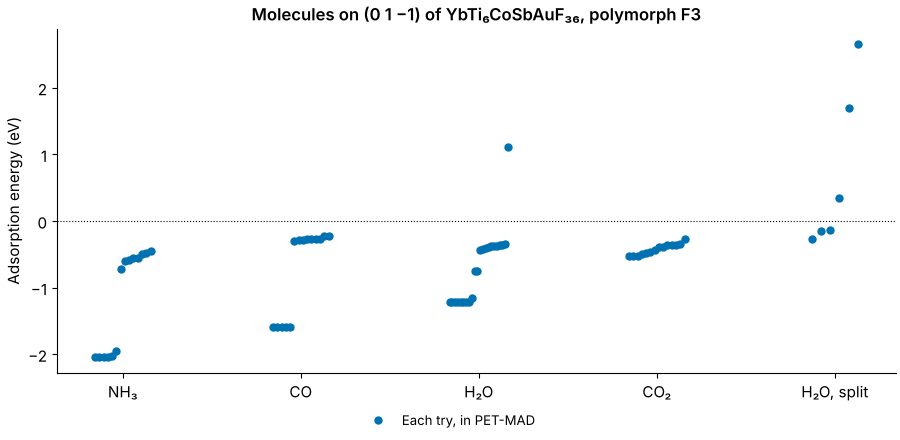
The adsorption energy at the end of each try that counts. Below zero the molecule is bound.

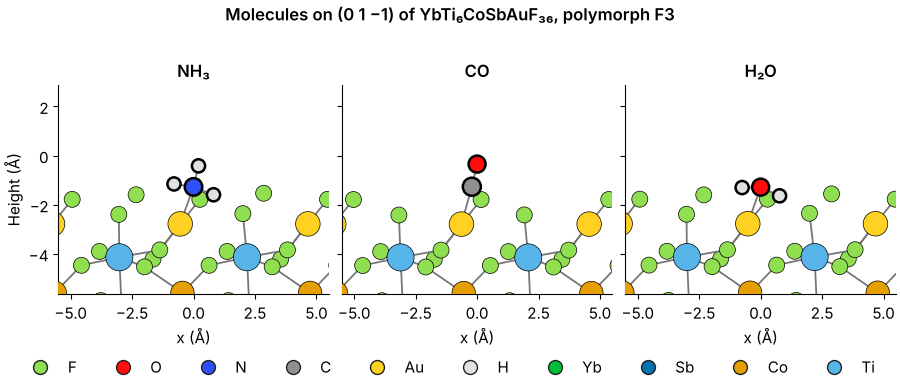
The geometries of the most strongly bound molecules in PET-MAD, seen along y, with a slice of the slab 7.2 Å deep. The molecule's atoms have heavy outlines and are drawn in front, and heights are from the face's outermost atom, which can lie outside the slice.

## Limits

These are static energies at 0 K for one molecule in each cell, with no zero-point energy or entropy. No barrier to splitting was calculated, and a search from random starts can miss the lowest site. Molecules with a spin, such as O₂, were left out, as PET-MAD has none. CO₂ was only started straight, and its lowest try stayed nearly so. Bent and bonded to the face, it might bind far more strongly. Under H₂O, split, an atom of the face moves 3.0 Å. Spin–orbit coupling is left out, though it is strong in Au. No try has a value in DFT, so these have no error bar.

## Warnings and later runs

These are from the report's output for this calculation, and apply here too.

PET-MAD usually overbinds CO₂. On other faces, DFT bound it more weakly in 95% of 257 checks, by a median of 0.15 eV, or 28%.
